# Photoelasticity: TlAgAs3AuO9, polymorph S32

The nominal charges in TlAgAs3AuO9 are Tl +1, Ag +1, As +5, Au +1 and O -2.

The modes are from r²SCAN+rVV10, and the response to a field from r²SCAN, in our DFT code.

A strain changes the refractive indices. The photoelastic tensor p is the slope of the inverse of ε∞ against the strain.

The relaxed cell was strained in each of the six ways, in both senses, with the atoms held at their fractional places. The stress in GPa, positive in tension, and the forces in eV/Å are from r²SCAN+rVV10 on a mesh of 6×5×5 k-points. ε∞ is from r²SCAN on a mesh of 4×4×4. That was only the starting mesh: at a gap of 1.68 eV our DFT code was left to choose the final one, which needn't settle ε∞ itself, and a finer start needn't end on a finer mesh. Shears are engineering strains, and tensors are listed as xx, yy, zz, yz, xz and xy. Our DFT code returned:

```
strain xx +1%
stress 2.9096 0.8096 0.6187 0.0000 0.0927 0.0000
ε∞ 5.180474 4.993986 4.903845 0.000000 0.045903 0.000000
O1 0.10640 0.00000 -0.04697
O2 -0.04578 0.01489 -0.01626
O3 -0.07443 -0.01544 -0.05610
O4 -0.10093 0.00000 0.04439
O5 0.04578 0.01489 0.01626
O6 0.08562 -0.02237 0.06886
O7 0.10093 0.00000 -0.04439
O8 -0.08562 0.02237 -0.06886
O9 -0.04578 -0.01489 -0.01626
O10 -0.10640 0.00000 0.04697
O11 0.07443 0.01544 0.05610
O12 0.04578 -0.01489 0.01626
O13 0.09739 0.00000 -0.04026
O14 -0.07443 0.01544 -0.05610
O15 -0.08562 -0.02237 -0.06886
O16 -0.09739 0.00000 0.04026
O17 0.08562 0.02237 0.06886
O18 0.07443 -0.01544 0.05610
As1 0.03894 -0.22125 0.03957
As2 0.03894 0.22125 0.03957
As3 -0.03894 -0.22125 -0.03957
As4 -0.03894 0.22125 -0.03957
As5 0.00000 -0.18579 0.00000
As6 0.00000 0.18579 0.00000
Ag1 -0.02882 0.00000 -0.00250
Ag2 0.02882 0.00000 0.00250
Au1 0.00000 -0.02768 0.00000
Au2 0.00000 0.02768 0.00000
Tl1 0.01055 0.00000 0.00618
Tl2 -0.01055 0.00000 -0.00618

strain xx -1%
stress -3.1119 -0.8832 -0.6770 0.0000 -0.1298 0.0000
ε∞ 5.213106 5.008411 4.885359 0.000000 0.035791 0.000000
O1 -0.10707 0.00000 0.04563
O2 0.05293 -0.01655 0.02218
O3 0.08390 0.01738 0.06475
O4 0.10170 0.00000 -0.04352
O5 -0.05293 -0.01655 -0.02218
O6 -0.09668 0.02401 -0.07831
O7 -0.10170 0.00000 0.04352
O8 0.09668 -0.02401 0.07831
O9 0.05293 0.01655 0.02218
O10 0.10707 0.00000 -0.04563
O11 -0.08390 -0.01738 -0.06475
O12 -0.05293 0.01655 -0.02218
O13 -0.09823 0.00000 0.03887
O14 0.08390 -0.01738 0.06475
O15 0.09668 0.02401 0.07831
O16 0.09823 0.00000 -0.03887
O17 -0.09668 -0.02401 -0.07831
O18 -0.08390 0.01738 -0.06475
As1 -0.04005 0.23718 -0.04306
As2 -0.04005 -0.23718 -0.04306
As3 0.04005 0.23718 0.04306
As4 0.04005 -0.23718 0.04306
As5 0.00000 0.20092 0.00000
As6 0.00000 -0.20092 0.00000
Ag1 0.03059 0.00000 0.00300
Ag2 -0.03059 0.00000 -0.00300
Au1 0.00000 0.03255 0.00000
Au2 0.00000 -0.03255 0.00000
Tl1 -0.01332 0.00000 -0.00499
Tl2 0.01332 0.00000 0.00499

strain yy +1%
stress 0.8201 2.7603 0.7066 0.0000 -0.0934 0.0000
ε∞ 5.181806 4.989800 4.900308 0.000000 0.034843 0.000000
O1 0.03890 0.00000 -0.03780
O2 0.00176 0.08375 -0.03262
O3 0.01556 -0.09549 -0.04613
O4 -0.02829 0.00000 0.03985
O5 -0.00176 0.08375 0.03262
O6 -0.00641 -0.09903 0.04672
O7 0.02829 0.00000 -0.03985
O8 0.00641 0.09903 -0.04672
O9 0.00176 -0.08375 -0.03262
O10 -0.03890 0.00000 0.03780
O11 -0.01556 0.09549 0.04613
O12 -0.00176 -0.08375 0.03262
O13 0.04294 0.00000 -0.05495
O14 0.01556 0.09549 -0.04613
O15 0.00641 -0.09903 -0.04672
O16 -0.04294 0.00000 0.05495
O17 -0.00641 0.09903 0.04672
O18 -0.01556 -0.09549 0.04613
As1 0.00804 0.17256 -0.00991
As2 0.00804 -0.17256 -0.00991
As3 -0.00804 0.17256 0.00991
As4 -0.00804 -0.17256 0.00991
As5 0.00000 0.24442 0.00000
As6 0.00000 -0.24442 0.00000
Ag1 -0.02640 0.00000 0.00106
Ag2 0.02640 0.00000 -0.00106
Au1 0.00000 -0.02064 0.00000
Au2 0.00000 0.02064 0.00000
Tl1 -0.00276 0.00000 0.01291
Tl2 0.00276 0.00000 -0.01291

strain yy -1%
stress -0.8718 -2.9630 -0.7676 0.0000 0.1346 0.0000
ε∞ 5.210537 5.014629 4.888574 0.000000 0.046793 0.000000
O1 -0.04279 0.00000 0.04633
O2 -0.00474 -0.09011 0.03467
O3 -0.01975 0.10339 0.04890
O4 0.03206 0.00000 -0.04870
O5 0.00474 -0.09011 -0.03467
O6 0.01143 0.10721 -0.04924
O7 -0.03206 0.00000 0.04870
O8 -0.01143 -0.10721 0.04924
O9 -0.00474 0.09011 0.03467
O10 0.04279 0.00000 -0.04633
O11 0.01975 -0.10339 -0.04890
O12 0.00474 0.09011 -0.03467
O13 -0.04739 0.00000 0.06449
O14 -0.01975 -0.10339 0.04890
O15 -0.01143 0.10721 0.04924
O16 0.04739 0.00000 -0.06449
O17 0.01143 -0.10721 -0.04924
O18 0.01975 0.10339 -0.04890
As1 -0.00688 -0.18589 0.00945
As2 -0.00688 0.18589 0.00945
As3 0.00688 -0.18589 -0.00945
As4 0.00688 0.18589 -0.00945
As5 0.00000 -0.26153 0.00000
As6 0.00000 0.26153 0.00000
Ag1 0.02854 0.00000 -0.00086
Ag2 -0.02854 0.00000 0.00086
Au1 0.00000 0.02383 0.00000
Au2 0.00000 -0.02383 0.00000
Tl1 0.00444 0.00000 -0.01244
Tl2 -0.00444 0.00000 0.01244

strain zz +1%
stress 0.6130 0.6999 4.0327 0.0000 0.0764 0.0000
ε∞ 5.188293 5.005636 4.948824 0.000000 0.045999 0.000000
O1 0.06909 0.00000 -0.09882
O2 -0.01730 0.05301 0.00031
O3 -0.02815 -0.05387 -0.23236
O4 -0.06638 0.00000 0.10493
O5 0.01730 0.05301 -0.00031
O6 0.04353 -0.04709 0.22128
O7 0.06638 0.00000 -0.10493
O8 -0.04353 0.04709 -0.22128
O9 -0.01730 -0.05301 0.00031
O10 -0.06909 0.00000 0.09882
O11 0.02815 0.05387 0.23236
O12 0.01730 -0.05301 -0.00031
O13 0.08697 0.00000 -0.21515
O14 -0.02815 0.05387 -0.23236
O15 -0.04353 -0.04709 -0.22128
O16 -0.08697 0.00000 0.21515
O17 0.04353 0.04709 0.22128
O18 0.02815 -0.05387 0.23236
As1 0.00928 0.03078 -0.01545
As2 0.00928 -0.03078 -0.01545
As3 -0.00928 0.03078 0.01545
As4 -0.00928 -0.03078 0.01545
As5 0.00000 0.00968 0.00000
As6 0.00000 -0.00968 0.00000
Ag1 -0.01473 0.00000 -0.00012
Ag2 0.01473 0.00000 0.00012
Au1 0.00000 0.01530 0.00000
Au2 0.00000 -0.01530 0.00000
Tl1 -0.00473 0.00000 0.02046
Tl2 0.00473 0.00000 -0.02046

strain zz -1%
stress -0.6827 -0.7745 -4.3122 0.0000 -0.0775 0.0000
ε∞ 5.203596 4.996501 4.841109 0.000000 0.035839 0.000000
O1 -0.07147 0.00000 0.08753
O2 0.01594 -0.05691 -0.02263
O3 0.02951 0.05717 0.23949
O4 0.06928 0.00000 -0.09433
O5 -0.01594 -0.05691 0.02263
O6 -0.04572 0.05048 -0.22726
O7 -0.06928 0.00000 0.09433
O8 0.04572 -0.05048 0.22726
O9 0.01594 0.05691 -0.02263
O10 0.07147 0.00000 -0.08753
O11 -0.02951 -0.05717 -0.23949
O12 -0.01594 0.05691 0.02263
O13 -0.09223 0.00000 0.21979
O14 0.02951 -0.05717 0.23949
O15 0.04572 0.05048 0.22726
O16 0.09223 0.00000 -0.21979
O17 -0.04572 -0.05048 -0.22726
O18 -0.02951 0.05717 -0.23949
As1 -0.00894 -0.02913 0.01596
As2 -0.00894 0.02913 0.01596
As3 0.00894 -0.02913 -0.01596
As4 0.00894 0.02913 -0.01596
As5 0.00000 -0.00712 0.00000
As6 0.00000 0.00712 0.00000
Ag1 0.01585 0.00000 0.00041
Ag2 -0.01585 0.00000 -0.00041
Au1 0.00000 -0.01757 0.00000
Au2 0.00000 0.01757 0.00000
Tl1 0.00597 0.00000 -0.01797
Tl2 -0.00597 0.00000 0.01797

strain yz +2%
stress -0.0334 -0.0669 -0.0871 1.7797 0.0166 -0.2617
ε∞ 5.193874 4.999610 4.893414 0.006358 0.040650 -0.009061
O1 -0.00197 -0.17800 0.01102
O2 0.00672 -0.13630 0.15269
O3 0.04859 -0.16933 -0.14576
O4 0.00220 0.20503 -0.01193
O5 0.00903 0.13256 0.13679
O6 0.07071 0.18264 -0.15495
O7 -0.00220 -0.20503 0.01193
O8 -0.07071 -0.18264 0.15495
O9 -0.00903 -0.13256 -0.13679
O10 0.00197 0.17800 -0.01102
O11 -0.04859 0.16933 0.14576
O12 -0.00672 0.13630 -0.15269
O13 -0.00323 -0.25438 0.01345
O14 -0.05499 -0.17167 0.15919
O15 0.06697 -0.17905 -0.14095
O16 0.00323 0.25438 -0.01345
O17 -0.06697 0.17905 0.14095
O18 0.05499 0.17167 -0.15919
As1 0.19031 -0.01985 -0.02013
As2 -0.19066 -0.01276 0.02069
As3 0.19066 0.01276 -0.02069
As4 -0.19031 0.01985 0.02013
As5 0.02743 -0.00980 0.06277
As6 -0.02743 0.00980 -0.06277
Ag1 -0.00011 -0.00478 0.00040
Ag2 0.00011 0.00478 -0.00040
Au1 0.00364 0.00021 0.06525
Au2 -0.00364 -0.00021 -0.06525
Tl1 -0.00191 0.03759 -0.00098
Tl2 0.00191 -0.03759 0.00098

strain yz -2%
stress -0.0334 -0.0669 -0.0871 -1.7797 0.0166 0.2617
ε∞ 5.194177 4.999737 4.893439 -0.006513 0.040700 0.009203
O1 -0.00197 0.17800 0.01102
O2 -0.00903 0.13256 -0.13679
O3 -0.05499 0.17167 0.15919
O4 0.00220 -0.20503 -0.01193
O5 -0.00672 -0.13630 -0.15269
O6 -0.06697 -0.17905 0.14095
O7 -0.00220 0.20503 0.01193
O8 0.06697 0.17905 -0.14095
O9 0.00672 0.13630 0.15269
O10 0.00197 -0.17800 -0.01102
O11 0.05499 -0.17167 -0.15919
O12 0.00903 -0.13256 0.13679
O13 -0.00323 0.25438 0.01345
O14 0.04859 0.16933 -0.14576
O15 -0.07071 0.18264 0.15495
O16 0.00323 -0.25438 -0.01345
O17 0.07071 -0.18264 -0.15495
O18 -0.04859 -0.16933 0.14576
As1 -0.19066 0.01276 0.02069
As2 0.19031 0.01985 -0.02013
As3 -0.19031 -0.01985 0.02013
As4 0.19066 -0.01276 -0.02069
As5 -0.02743 -0.00980 -0.06277
As6 0.02743 0.00980 0.06277
Ag1 -0.00011 0.00478 0.00040
Ag2 0.00011 -0.00478 -0.00040
Au1 -0.00364 0.00021 -0.06525
Au2 0.00364 -0.00021 0.06525
Tl1 -0.00191 -0.03759 -0.00098
Tl2 0.00191 0.03759 0.00098

strain xz +2%
stress 0.1553 -0.2585 0.0714 0.0000 1.6751 0.0000
ε∞ 5.193558 4.991593 4.895960 0.000000 0.056270 0.000000
O1 -0.16583 0.00000 0.20265
O2 -0.11076 0.01078 -0.06340
O3 -0.23563 0.05632 -0.05968
O4 0.15816 0.00000 -0.20963
O5 0.11076 0.01078 0.06340
O6 0.24750 0.06446 0.09564
O7 -0.15816 0.00000 0.20963
O8 -0.24750 -0.06446 -0.09564
O9 -0.11076 -0.01078 -0.06340
O10 0.16583 0.00000 -0.20265
O11 0.23563 -0.05632 0.05968
O12 0.11076 -0.01078 0.06340
O13 -0.15221 0.00000 0.21035
O14 -0.23563 -0.05632 -0.05968
O15 -0.24750 0.06446 -0.09564
O16 0.15221 0.00000 -0.21035
O17 0.24750 -0.06446 0.09564
O18 0.23563 0.05632 0.05968
As1 0.09592 -0.06621 0.04003
As2 0.09592 0.06621 0.04003
As3 -0.09592 -0.06621 -0.04003
As4 -0.09592 0.06621 -0.04003
As5 0.00000 -0.21034 0.00000
As6 0.00000 0.21034 0.00000
Ag1 -0.00478 0.00000 0.00714
Ag2 0.00478 0.00000 -0.00714
Au1 0.00000 -0.00514 0.00000
Au2 0.00000 0.00514 0.00000
Tl1 0.01696 0.00000 0.00246
Tl2 -0.01696 0.00000 -0.00246

strain xz -2%
stress -0.2904 0.1957 -0.2356 0.0000 -1.6916 0.0000
ε∞ 5.194971 5.007331 4.890454 0.000000 0.025717 0.000000
O1 0.16340 0.00000 -0.18963
O2 0.11613 -0.01156 0.08279
O3 0.24351 -0.05463 0.08390
O4 -0.15566 0.00000 0.19583
O5 -0.11613 -0.01156 -0.08279
O6 -0.25281 -0.06228 -0.11864
O7 0.15566 0.00000 -0.19583
O8 0.25281 0.06228 0.11864
O9 0.11613 0.01156 0.08279
O10 -0.16340 0.00000 0.18963
O11 -0.24351 0.05463 -0.08390
O12 -0.11613 0.01156 -0.08279
O13 0.15084 0.00000 -0.20285
O14 0.24351 0.05463 0.08390
O15 0.25281 -0.06228 0.11864
O16 -0.15084 0.00000 0.20285
O17 -0.25281 0.06228 -0.11864
O18 -0.24351 -0.05463 -0.08390
As1 -0.09967 0.08736 -0.04376
As2 -0.09967 -0.08736 -0.04376
As3 0.09967 0.08736 0.04376
As4 0.09967 -0.08736 0.04376
As5 0.00000 0.22424 0.00000
As6 0.00000 -0.22424 0.00000
Ag1 0.00563 0.00000 -0.00649
Ag2 -0.00563 0.00000 0.00649
Au1 0.00000 0.00428 0.00000
Au2 0.00000 -0.00428 0.00000
Tl1 -0.01144 0.00000 -0.00507
Tl2 0.01144 0.00000 0.00507

strain xy +2%
stress -0.0822 -0.0365 -0.0326 -0.2614 0.0239 2.0951
ε∞ 5.195844 5.001835 4.895240 -0.017910 0.041072 -0.009966
O1 -0.00500 0.13508 0.00247
O2 0.08732 -0.02209 0.04758
O3 -0.08601 0.00279 0.03716
O4 0.00478 -0.12377 -0.00226
O5 0.08876 0.02125 0.04492
O6 -0.09244 -0.00334 0.04866
O7 -0.00478 0.12377 0.00226
O8 0.09244 0.00334 -0.04866
O9 -0.08876 -0.02125 -0.04492
O10 0.00500 -0.13508 -0.00247
O11 0.08601 -0.00279 -0.03716
O12 -0.08732 0.02209 -0.04758
O13 -0.00502 0.13223 0.00419
O14 0.08357 -0.00154 -0.02892
O15 -0.09603 0.00837 0.05696
O16 0.00502 -0.13223 -0.00419
O17 0.09603 -0.00837 -0.05696
O18 -0.08357 0.00154 0.02892
As1 -0.45238 0.00766 0.05408
As2 0.45351 -0.00764 -0.05689
As3 -0.45351 0.00764 0.05689
As4 0.45238 -0.00766 -0.05408
As5 -0.39756 0.00324 -0.08796
As6 0.39756 -0.00324 0.08796
Ag1 0.00578 -0.03934 0.00004
Ag2 -0.00578 0.03934 -0.00004
Au1 -0.07256 0.00149 -0.06140
Au2 0.07256 -0.00149 0.06140
Tl1 0.00188 -0.00719 0.00093
Tl2 -0.00188 0.00719 -0.00093

strain xy -2%
stress -0.0822 -0.0365 -0.0326 0.2614 0.0239 -2.0951
ε∞ 5.195699 5.002004 4.895308 0.017795 0.041079 0.010036
O1 -0.00500 -0.13508 0.00247
O2 -0.08876 0.02125 -0.04492
O3 0.08357 0.00154 -0.02892
O4 0.00478 0.12377 -0.00226
O5 -0.08732 -0.02209 -0.04758
O6 0.09603 0.00837 -0.05696
O7 -0.00478 -0.12377 0.00226
O8 -0.09603 -0.00837 0.05696
O9 0.08732 0.02209 0.04758
O10 0.00500 0.13508 -0.00247
O11 -0.08357 -0.00154 0.02892
O12 0.08876 -0.02125 0.04492
O13 -0.00502 -0.13223 0.00419
O14 -0.08601 -0.00279 0.03716
O15 0.09244 -0.00334 -0.04866
O16 0.00502 0.13223 -0.00419
O17 -0.09244 0.00334 0.04866
O18 0.08601 0.00279 -0.03716
As1 0.45351 0.00764 -0.05689
As2 -0.45238 -0.00766 0.05408
As3 0.45238 0.00766 -0.05408
As4 -0.45351 -0.00764 0.05689
As5 0.39756 0.00324 0.08796
As6 -0.39756 -0.00324 -0.08796
Ag1 0.00578 0.03934 0.00004
Ag2 -0.00578 -0.03934 -0.00004
Au1 0.07256 0.00149 0.06140
Au2 -0.07256 -0.00149 -0.06140
Tl1 0.00188 0.00719 0.00093
Tl2 -0.00188 -0.00719 -0.00093
```

For the strain xx, ε∞ xx has the slope (5.180474 − 5.213106)/0.02 = -1.6316. The slope of the inverse is −ε∞⁻¹ (slope) ε∞⁻¹. Here and for the indices, ε∞ is the unstrained one of the permittivity's run, from a mesh of 4×4×4, whose xx, yy, zz, yz, xz and xy are 5.1943, 4.9995, 4.8926, 0.0000, 0.0408, 0.0000. With the light's pairs xx, yy, zz, yz, xz and xy as rows and the strains as columns, and averaged over the symmetry, p with the atoms held is:

```
 0.061   0.053   0.029   0.000   0.002   0.000
 0.029   0.050  -0.018   0.000   0.016   0.000
-0.038  -0.025  -0.225   0.000  -0.005   0.000
 0.000   0.000   0.000  -0.013   0.000   0.036
-0.020   0.023  -0.018   0.000  -0.030   0.000
 0.000   0.000   0.000   0.018   0.000   0.019
```

The strain's forces shift the atoms by the inverse of the force constants times those forces, and the Raman tensors turn the shifts into a further change of ε∞, 4π/V times their product. That adds:

```
 0.059   0.085   0.108   0.000  -0.004   0.000
 0.082   0.070   0.107   0.000   0.005   0.000
 0.048   0.085   0.212   0.000   0.003   0.000
 0.000   0.000   0.000   0.031   0.000  -0.027
 0.015  -0.018  -0.016   0.000   0.017   0.000
 0.000   0.000   0.000   0.046   0.000  -0.016
```

So the whole tensor is:

```
 0.119   0.138   0.137   0.000  -0.003   0.000
 0.111   0.119   0.089   0.000   0.021   0.000
 0.010   0.060  -0.013   0.000  -0.002   0.000
 0.000   0.000   0.000   0.018   0.000   0.010
-0.005   0.006  -0.034   0.000  -0.013   0.000
 0.000   0.000   0.000   0.064   0.000   0.003
```

The strain zz was repeated from a mesh of 6×5×5, which returned these values of ε∞ for its two senses:

```
5.187980 5.005414 4.948827 0.000000 0.045999 0.000000
5.203494 4.996269 4.841080 0.000000 0.035820 0.000000
```

Its largest entry is p₁₂ = 0.138. The entries with the atoms held miss the crystal's symmetry by up to 0.0003, the tests of the frequencies move the ions' part by up to 0.0004, and the Raman tensors' error by up to 0.0060. That repeat moves its column by up to 0.0004. In quadrature, and rounded up, that is ±0.007. The cutoff and the size of the strains weren't tested.

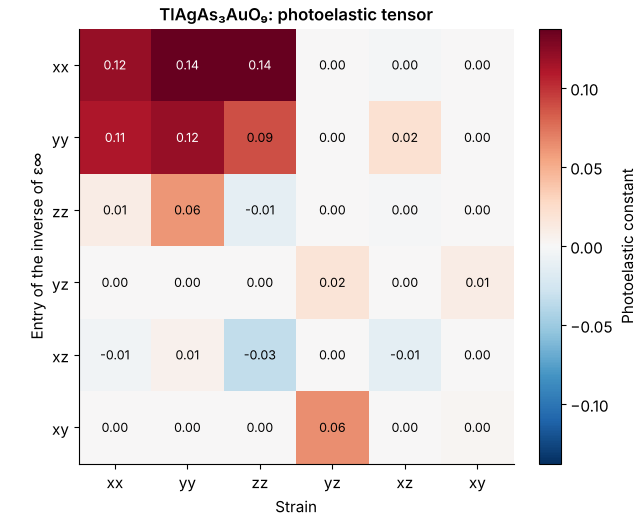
The photoelastic constants of polymorph S32 of TlAgAs3AuO9, with the atoms free: the change of each entry of the inverse of ε∞ for each strain.

The same stresses and forces give the elastic constants in GPa, with the atoms free:

```
218.8   86.2   27.7    0.0   -2.1    0.0
 86.2  212.8   34.2    0.0    3.6    0.0
 27.7   34.2  267.1    0.0    4.4    0.0
  0.0    0.0    0.0   22.2    0.0    3.3
 -2.1    3.6    4.4    0.0   15.4    0.0
  0.0    0.0    0.0    3.3    0.0   61.3
```

Their inverse gives the strains for a pressure of 1 GPa as -0.2980, -0.3019, -0.3068, 0.0000, 0.1169, 0.0000%. Through p, ε∞ then changes by 0.03217, 0.02349 and 0.00416 along x, y and z, and over 2n that is 0.00706, 0.00525 and 0.00094 in the index for each GPa.

Sound bends light in proportion to n⁶p²/ρv³. The density ρ is 7535 kg/m³, and the speed v of a compression along each axis, taken as √(C/ρ) with that axis's own constant, is 5389, 5314 and 5954 m/s. With the light's polarisation as rows and the sound's direction as columns, the figures in 10⁻¹⁵ s³/kg are:

```
1.69  2.34  1.65
1.30  1.58  0.62
0.01  0.38  0.01
```

That leaves out the coupling to shear waves along an axis of low symmetry.

The error bars are numerical, and rounded up. They leave out the functional's own error, which is usually the larger, and all effects of temperature.

```
Our DFT code, r²SCAN+rVV10, the stress and forces of a strained cell: 30 atoms (C2/m at rest), 6×5×5 k-points, 500 eV, 4 s (median of 12 runs) on one NVIDIA GB200 GPU
Our DFT code, r²SCAN, ε∞ of a strained cell: 30 atoms (C2/m at rest), 4×4×4 k-points, 500 eV, 96 s (median of 12 runs) on one NVIDIA GB200 GPU
Our DFT code, r²SCAN, ε∞ of a strained cell, from a finer mesh: 30 atoms (C2/m at rest), 6×5×5 k-points, 500 eV, 170 s (median of 2 runs) on one NVIDIA GB200 GPU
```
